# Absorption with the atoms in motion: PtPb3Cl10, polymorph S6

The nominal charges in PtPb3Cl10 are Pt +4, Pb +2 and Cl -1.

## Absorption with the atoms in motion, of PtPb3Cl10 in polymorph S6

Structure: S6 (Cc), 28 atoms

Displacing a supercell's atoms lets light drive transitions that the static crystal forbids, by momentum or by symmetry, and it shifts and smears the allowed ones. So the independent-particle spectrum of the main supercell of 84 atoms, from the calculation of the gap against temperature, is compared at rest and as displaced for 300 K. Each is VASP's, in r²SCAN+rVV10 at the held density, on a 3×3×2 mesh of 9 distinct wave vectors, with Gaussians of 0.1 eV. It is used up to 6.01 eV, within which the empty bands cover every transition. The density comes from one wave vector and the mesh need not have the crystal's symmetry, so directions that should be alike can differ a little.

### At rest

The least gap on the mesh is 2.0091 eV. VASP printed these diagonal components:

```
  frequency dependent IMAGINARY DIELECTRIC FUNCTION (independent particle, no local field effects) density-density
     E(ev)      X         Y         Z
    1.000000    0.000000    0.000000    0.000000
    1.100000    0.000000    0.000000    0.000000
    1.200000    0.000000    0.000000    0.000000
    1.300000    0.000000    0.000000    0.000000
    1.400000    0.000000    0.000000    0.000000
    1.500000    0.000000    0.000000    0.000000
    1.600000    0.000000    0.000000    0.000000
    1.700000    0.000000    0.000000    0.000000
    1.800000    0.000001    0.000001    0.000000
    1.900000    0.000191    0.000137    0.000058
    2.000000    0.008211    0.006929    0.003119
    2.100000    0.064723    0.086412    0.033029
    2.200000    0.174080    0.411576    0.133309
    2.300000    0.377142    1.149938    0.338606
    2.400000    0.713166    1.796857    0.553275
    2.500000    1.175958    1.626438    0.780643
    2.600000    1.398928    1.655539    0.915578
    2.700000    1.385116    2.116575    0.972130
    2.800000    1.691066    2.295175    1.075854
    2.900000    2.001230    2.339777    1.180514
    3.000000    2.194437    2.349055    1.271459
    3.100000    2.677636    2.564212    1.546740
    3.200000    3.007340    2.868027    1.746141
    3.300000    3.446381    2.831718    1.879561
    3.400000    3.573697    2.720944    2.056099
    3.500000    3.183632    2.867074    2.068410
    3.600000    2.594454    2.784942    1.835609
    3.700000    2.330272    2.568038    1.872785
    3.800000    2.018352    2.200850    1.808843
    3.900000    1.801607    2.071360    1.654931
    4.000000    1.474861    2.220327    1.576451
    4.100000    1.389920    2.047504    1.442055
    4.200000    1.521844    2.065832    1.610722
    4.300000    1.760490    2.430369    1.976692
    4.400000    2.283531    3.502052    2.538157
    4.500000    2.771458    4.260168    3.270907
    4.600000    2.836491    4.259949    4.290762
    4.700000    3.230730    4.277290    4.821205
    4.800000    4.001893    4.351654    5.685925
    4.900000    4.920675    4.343401    6.890442
    5.000000    5.656989    4.008683    6.862357
    5.100000    5.800020    4.200088    6.797440
    5.200000    6.632521    5.241991    7.838279
    5.300000    8.580262    6.883742    9.518481
    5.400000    9.294878    8.283879    9.679706
    5.500000   10.018823    9.889305    9.702306
    5.600000   11.155543   11.015103    9.514159
    5.700000   10.393775    9.578787    8.850288
    5.800000    8.416895    7.369027    8.055227
    5.900000    6.868745    6.271404    6.578494
    6.000000    6.302252    6.017985    5.395782
```

### At 300 K, pattern 1, forward

The least gap on the mesh is 1.6209 eV. VASP printed these diagonal components:

```
  frequency dependent IMAGINARY DIELECTRIC FUNCTION (independent particle, no local field effects) density-density
     E(ev)      X         Y         Z
    1.000000    0.000000    0.000000    0.000000
    1.100000    0.000000    0.000000    0.000000
    1.200000    0.000000    0.000000    0.000000
    1.300000    0.000000    0.000000    0.000000
    1.400000    0.000017    0.000008    0.000023
    1.500000    0.000859    0.000568    0.001308
    1.600000    0.008992    0.008490    0.014858
    1.700000    0.045524    0.041721    0.070479
    1.800000    0.153253    0.124630    0.192285
    1.900000    0.287320    0.253518    0.258378
    2.000000    0.513505    0.447126    0.342198
    2.100000    0.815548    0.723709    0.501435
    2.200000    1.168921    0.973344    0.721488
    2.300000    1.477660    1.133588    1.027785
    2.400000    1.798985    1.423869    1.279453
    2.500000    2.203153    1.707335    1.361089
    2.600000    2.562674    1.930993    1.409364
    2.700000    2.898707    1.970161    1.508066
    2.800000    3.118650    1.981047    1.623600
    2.900000    3.200792    2.149291    1.689198
    3.000000    3.189045    2.240902    1.763009
    3.100000    3.090087    2.293441    1.842725
    3.200000    3.039296    2.405077    1.893019
    3.300000    2.982403    2.464097    1.901275
    3.400000    2.810540    2.553936    1.910140
    3.500000    2.571086    2.606381    1.872656
    3.600000    2.269015    2.581808    1.763731
    3.700000    1.936304    2.328503    1.668025
    3.800000    1.749492    2.206290    1.580111
    3.900000    1.671724    2.300047    1.622923
    4.000000    1.629174    2.335848    1.792027
    4.100000    1.694925    2.480378    2.069448
    4.200000    1.881312    2.947671    2.285373
    4.300000    2.137153    3.400725    2.621027
    4.400000    2.370539    3.806130    3.173640
    4.500000    2.764787    3.999258    3.765091
    4.600000    3.144402    4.172605    4.242693
    4.700000    3.487089    4.383479    4.874640
    4.800000    4.046144    4.477657    5.620247
    4.900000    4.836160    4.723919    6.347316
    5.000000    5.596681    5.255897    6.853315
    5.100000    6.491455    5.911975    7.213686
    5.200000    6.950781    6.912391    7.912973
    5.300000    7.388852    7.497854    8.444827
    5.400000    7.731677    7.627634    8.282966
    5.500000    8.256426    7.494388    7.823969
    5.600000    8.854809    7.704025    7.627591
    5.700000    8.787683    8.004595    7.623443
    5.800000    7.976280    7.905814    7.309059
    5.900000    7.053193    7.126560    6.620318
    6.000000    6.805147    5.947572    5.904731
```

### At 300 K, pattern 1, reversed

The least gap on the mesh is 1.5073 eV. VASP printed these diagonal components:

```
  frequency dependent IMAGINARY DIELECTRIC FUNCTION (independent particle, no local field effects) density-density
     E(ev)      X         Y         Z
    1.000000    0.000000    0.000000    0.000000
    1.100000    0.000000    0.000000    0.000000
    1.200000    0.000000    0.000000    0.000000
    1.300000    0.000019    0.000025    0.000026
    1.400000    0.000861    0.000957    0.001120
    1.500000    0.007899    0.008093    0.009563
    1.600000    0.024153    0.026802    0.029824
    1.700000    0.072673    0.087633    0.084595
    1.800000    0.182297    0.282780    0.196565
    1.900000    0.300267    0.643434    0.333616
    2.000000    0.443551    1.075767    0.454450
    2.100000    0.561593    1.447696    0.557240
    2.200000    0.701956    1.689737    0.680518
    2.300000    0.795266    1.704889    0.822052
    2.400000    0.972866    1.820522    0.894433
    2.500000    1.272094    2.122926    1.044250
    2.600000    1.536815    2.257606    1.159944
    2.700000    1.639973    2.507527    1.176422
    2.800000    1.743553    2.682339    1.207925
    2.900000    1.858102    2.566068    1.353870
    3.000000    2.091799    2.611310    1.554182
    3.100000    2.306135    2.812138    1.756799
    3.200000    2.338487    2.789312    1.788627
    3.300000    2.372485    2.639256    1.752260
    3.400000    2.392188    2.527543    1.758846
    3.500000    2.364222    2.522534    1.679352
    3.600000    2.174719    2.437508    1.632614
    3.700000    1.982848    2.275927    1.743400
    3.800000    1.879504    2.157364    1.824412
    3.900000    1.795059    2.290672    1.791253
    4.000000    1.801462    2.514115    1.830154
    4.100000    1.916106    2.685121    1.955279
    4.200000    2.194673    2.834958    2.044524
    4.300000    2.592845    2.981740    2.407090
    4.400000    2.954170    3.088297    3.098908
    4.500000    3.316612    3.330775    3.765694
    4.600000    3.868158    3.802934    4.194391
    4.700000    4.267687    4.082099    4.693143
    4.800000    4.583516    4.228983    5.529784
    4.900000    4.946506    4.429962    6.259951
    5.000000    5.471962    4.903402    6.911482
    5.100000    6.420752    5.803917    7.643061
    5.200000    7.367146    7.246553    7.737768
    5.300000    8.018315    8.217449    7.461107
    5.400000    8.377184    8.378556    7.357091
    5.500000    8.223110    8.031413    7.717929
    5.600000    7.655315    6.982027    8.386711
    5.700000    7.459274    6.557339    8.092588
    5.800000    7.624464    6.630178    7.014320
    5.900000    7.300746    6.191632    6.213687
    6.000000    6.729963    5.967056    5.766776
```

### At 300 K, pattern 2, forward

The least gap on the mesh is 1.6914 eV. VASP printed these diagonal components:

```
  frequency dependent IMAGINARY DIELECTRIC FUNCTION (independent particle, no local field effects) density-density
     E(ev)      X         Y         Z
    1.000000    0.000000    0.000000    0.000000
    1.100000    0.000000    0.000000    0.000000
    1.200000    0.000000    0.000000    0.000000
    1.300000    0.000000    0.000000    0.000000
    1.400000    0.000000    0.000001    0.000000
    1.500000    0.000132    0.000169    0.000109
    1.600000    0.006638    0.006257    0.004324
    1.700000    0.060959    0.046277    0.034605
    1.800000    0.156560    0.109509    0.076654
    1.900000    0.320914    0.216002    0.114950
    2.000000    0.625219    0.412298    0.200522
    2.100000    0.868379    0.824566    0.309357
    2.200000    1.168206    1.591716    0.452129
    2.300000    1.552622    2.008817    0.586990
    2.400000    2.009608    1.974266    0.742791
    2.500000    2.170870    1.922314    0.930433
    2.600000    2.156282    1.866347    1.091671
    2.700000    2.337437    1.866373    1.198908
    2.800000    2.494290    1.922079    1.302996
    2.900000    2.683633    2.047788    1.444430
    3.000000    2.800143    2.157686    1.557503
    3.100000    2.903391    2.262329    1.626728
    3.200000    2.859670    2.553735    1.681623
    3.300000    2.761283    2.661428    1.637564
    3.400000    2.534311    2.775524    1.627490
    3.500000    2.469956    2.990001    1.814673
    3.600000    2.396628    2.791336    1.965160
    3.700000    2.088630    2.422847    1.938082
    3.800000    1.779243    2.207566    1.893709
    3.900000    1.616262    1.954613    1.896558
    4.000000    1.556872    1.986578    1.845102
    4.100000    1.657218    2.236454    1.810828
    4.200000    1.965715    2.629042    1.928755
    4.300000    2.380710    3.201872    2.391678
    4.400000    2.694216    3.581484    2.928287
    4.500000    3.013850    3.826202    3.586266
    4.600000    3.419181    4.247694    4.476595
    4.700000    4.192434    4.689081    5.274651
    4.800000    4.750151    5.039600    6.069273
    4.900000    5.474003    5.272866    6.657305
    5.000000    6.475726    5.682195    7.064256
    5.100000    6.911654    6.368831    7.222116
    5.200000    7.443624    7.196537    7.333367
    5.300000    8.517968    7.746998    7.422016
    5.400000    8.925410    7.718305    7.467489
    5.500000    8.644361    7.298591    7.844779
    5.600000    8.227605    7.941160    8.206672
    5.700000    7.718206    8.276970    8.082453
    5.800000    7.679943    7.651376    7.751197
    5.900000    7.337455    6.630908    7.175411
    6.000000    6.396043    5.930961    6.380134
```

### At 300 K, pattern 2, reversed

The least gap on the mesh is 1.5703 eV. VASP printed these diagonal components:

```
  frequency dependent IMAGINARY DIELECTRIC FUNCTION (independent particle, no local field effects) density-density
     E(ev)      X         Y         Z
    1.000000    0.000000    0.000000    0.000000
    1.100000    0.000000    0.000000    0.000000
    1.200000    0.000000    0.000000    0.000000
    1.300000    0.000000    0.000001    0.000001
    1.400000    0.000035    0.000119    0.000096
    1.500000    0.001876    0.004796    0.002673
    1.600000    0.028535    0.060440    0.030059
    1.700000    0.135134    0.260558    0.135998
    1.800000    0.281074    0.473121    0.250226
    1.900000    0.499946    0.649740    0.364697
    2.000000    0.726988    1.063703    0.559520
    2.100000    0.980608    1.644952    0.759099
    2.200000    1.193135    2.106378    1.070206
    2.300000    1.390272    2.279738    1.384170
    2.400000    1.691548    2.225602    1.512039
    2.500000    1.951097    2.042563    1.482359
    2.600000    2.077818    1.959625    1.340455
    2.700000    2.210879    2.106696    1.304418
    2.800000    2.423824    2.327908    1.414793
    2.900000    2.425959    2.494042    1.496849
    3.000000    2.353000    2.612598    1.571481
    3.100000    2.315399    2.680274    1.830847
    3.200000    2.300151    2.690975    1.992151
    3.300000    2.360163    2.585988    1.965871
    3.400000    2.318553    2.449268    1.991307
    3.500000    2.259521    2.228608    2.011278
    3.600000    2.141423    2.123640    1.908936
    3.700000    1.979390    2.055100    1.739377
    3.800000    1.905203    1.991507    1.624395
    3.900000    1.904198    2.043674    1.657883
    4.000000    1.823076    2.245414    1.793097
    4.100000    1.876886    2.456491    1.953439
    4.200000    2.055089    2.523257    2.065715
    4.300000    2.416459    2.630337    2.359134
    4.400000    2.702033    3.111095    2.726232
    4.500000    2.959668    3.588355    3.298260
    4.600000    3.423046    3.772345    4.346014
    4.700000    3.924863    3.760978    5.383483
    4.800000    4.717537    3.907907    5.908484
    4.900000    5.500721    4.232793    6.393358
    5.000000    6.108421    4.772562    7.391885
    5.100000    6.497509    5.699376    8.527558
    5.200000    6.983434    6.301755    8.655770
    5.300000    7.347983    7.205487    8.523413
    5.400000    7.733448    7.793005    8.349674
    5.500000    7.716043    7.565564    7.640039
    5.600000    7.364835    7.242393    6.956682
    5.700000    7.203977    7.020522    6.567438
    5.800000    6.919139    6.482841    6.367812
    5.900000    6.576884    6.203758    6.047043
    6.000000    6.441763    6.166874    5.423703
```

### The onset and the weight

VASP's data file has the same curves more finely. Averaged over the three directions, over steps of 0.02 eV, and over each pair of arrangements, they are:

```
E (eV), at rest, pattern 1, pattern 2
1.34 0.0000 0.0001 0.0000
1.36 0.0000 0.0001 0.0000
1.38 0.0000 0.0003 0.0000
1.40 0.0000 0.0005 0.0000
1.42 0.0000 0.0009 0.0001
1.44 0.0000 0.0014 0.0002
1.46 0.0000 0.0022 0.0004
1.48 0.0000 0.0033 0.0009
1.50 0.0000 0.0047 0.0017
1.52 0.0000 0.0065 0.0030
1.54 0.0000 0.0087 0.0053
1.56 0.0000 0.0114 0.0090
1.58 0.0000 0.0147 0.0147
1.60 0.0000 0.0189 0.0229
1.62 0.0000 0.0243 0.0343
1.64 0.0000 0.0313 0.0493
1.66 0.0000 0.0405 0.0677
1.68 0.0000 0.0523 0.0890
1.70 0.0000 0.0673 0.1123
1.72 0.0000 0.0858 0.1363
1.74 0.0000 0.1077 0.1599
1.76 0.0000 0.1326 0.1825
1.78 0.0000 0.1598 0.2038
1.80 0.0000 0.1887 0.2246
1.82 0.0000 0.2185 0.2458
1.84 0.0000 0.2489 0.2689
1.86 0.0000 0.2800 0.2952
1.88 0.0001 0.3123 0.3258
1.90 0.0001 0.3462 0.3614
1.92 0.0003 0.3822 0.4018
1.94 0.0008 0.4204 0.4466
1.96 0.0016 0.4608 0.4949
1.98 0.0033 0.5029 0.5456
2.00 0.0062 0.5461 0.5981
2.02 0.0110 0.5901 0.6522
2.04 0.0182 0.6342 0.7084
2.06 0.0287 0.6785 0.7676
2.08 0.0430 0.7230 0.8306
2.10 0.0617 0.7679 0.8981
2.12 0.0851 0.8133 0.9695
2.14 0.1138 0.8588 1.0437
2.16 0.1485 0.9040 1.1188
2.18 0.1903 0.9477 1.1927
2.20 0.2402 0.9891 1.2633
2.22 0.2993 1.0277 1.3291
2.24 0.3681 1.0634 1.3891
2.26 0.4461 1.0966 1.4430
2.28 0.5316 1.1284 1.4909
2.30 0.6219 1.1603 1.5335
2.32 0.7134 1.1938 1.5715
2.34 0.8022 1.2304 1.6060
2.36 0.8845 1.2710 1.6374
2.38 0.9578 1.3161 1.6664
2.40 1.0204 1.3652 1.6924
2.42 1.0720 1.4171 1.7148
2.44 1.1133 1.4699 1.7323
2.46 1.1458 1.5219 1.7439
2.48 1.1719 1.5716 1.7494
2.50 1.1943 1.6183 1.7497
2.52 1.2157 1.6617 1.7468
2.54 1.2383 1.7023 1.7431
2.56 1.2636 1.7403 1.7411
2.58 1.2921 1.7760 1.7428
2.60 1.3235 1.8094 1.7490
2.62 1.3567 1.8408 1.7597
2.64 1.3907 1.8701 1.7744
2.66 1.4246 1.8979 1.7927
2.68 1.4581 1.9245 1.8138
2.70 1.4913 1.9501 1.8376
2.72 1.5253 1.9748 1.8637
2.74 1.5612 1.9983 1.8917
2.76 1.6002 2.0204 1.9212
2.78 1.6425 2.0408 1.9512
2.80 1.6874 2.0594 1.9809
2.82 1.7320 2.0765 2.0093
2.84 1.7725 2.0923 2.0356
2.86 1.8051 2.1072 2.0593
2.88 1.8275 2.1216 2.0802
2.90 1.8401 2.1363 2.0987
2.92 1.8468 2.1523 2.1152
2.94 1.8540 2.1706 2.1304
2.96 1.8688 2.1918 2.1451
2.98 1.8964 2.2158 2.1599
3.00 1.9392 2.2417 2.1755
3.02 1.9954 2.2680 2.1920
3.04 2.0606 2.2931 2.2098
3.06 2.1295 2.3155 2.2289
3.08 2.1977 2.3346 2.2491
3.10 2.2626 2.3500 2.2698
3.12 2.3237 2.3618 2.2901
3.14 2.3813 2.3702 2.3090
3.16 2.4365 2.3752 2.3252
3.18 2.4896 2.3768 2.3377
3.20 2.5403 2.3755 2.3461
3.22 2.5879 2.3718 2.3501
3.24 2.6308 2.3667 2.3500
3.26 2.6676 2.3613 2.3460
3.28 2.6969 2.3563 2.3387
3.30 2.7188 2.3520 2.3286
3.32 2.7347 2.3482 2.3169
3.34 2.7472 2.3442 2.3049
3.36 2.7589 2.3393 2.2943
3.38 2.7713 2.3331 2.2867
3.40 2.7834 2.3254 2.2830
3.42 2.7916 2.3166 2.2831
3.44 2.7914 2.3069 2.2862
3.46 2.7783 2.2962 2.2905
3.48 2.7497 2.2839 2.2942
3.50 2.7056 2.2692 2.2954
3.52 2.6488 2.2510 2.2924
3.54 2.5844 2.2290 2.2839
3.56 2.5186 2.2032 2.2692
3.58 2.4576 2.1742 2.2481
3.60 2.4057 2.1432 2.2208
3.62 2.3649 2.1111 2.1884
3.64 2.3338 2.0790 2.1522
3.66 2.3089 2.0475 2.1138
3.68 2.2848 2.0175 2.0750
3.70 2.2565 1.9893 2.0374
3.72 2.2206 1.9637 2.0023
3.74 2.1757 1.9413 1.9706
3.76 2.1231 1.9228 1.9431
3.78 2.0663 1.9089 1.9197
3.80 2.0097 1.8998 1.9005
3.82 1.9579 1.8954 1.8847
3.84 1.9146 1.8952 1.8718
3.86 1.8815 1.8983 1.8610
3.88 1.8584 1.9041 1.8522
3.90 1.8429 1.9121 1.8457
3.92 1.8314 1.9218 1.8423
3.94 1.8199 1.9335 1.8430
3.96 1.8047 1.9474 1.8486
3.98 1.7838 1.9641 1.8594
4.00 1.7569 1.9840 1.8753
4.02 1.7256 2.0074 1.8953
4.04 1.6930 2.0343 1.9185
4.06 1.6632 2.0644 1.9438
4.08 1.6401 2.0976 1.9706
4.10 1.6273 2.1337 1.9987
4.12 1.6266 2.1730 2.0286
4.14 1.6385 2.2155 2.0616
4.16 1.6617 2.2616 2.0992
4.18 1.6939 2.3114 2.1433
4.20 1.7331 2.3650 2.1951
4.22 1.7783 2.4223 2.2555
4.24 1.8301 2.4835 2.3241
4.26 1.8913 2.5486 2.3998
4.28 1.9656 2.6176 2.4803
4.30 2.0571 2.6903 2.5634
4.32 2.1684 2.7662 2.6464
4.34 2.2998 2.8443 2.7277
4.36 2.4488 2.9235 2.8063
4.38 2.6096 3.0029 2.8825
4.40 2.7743 3.0819 2.9573
4.42 2.9344 3.1611 3.0325
4.44 3.0828 3.2410 3.1105
4.46 3.2153 3.3224 3.1932
4.48 3.3315 3.4057 3.2825
4.50 3.4335 3.4904 3.3793
4.52 3.5241 3.5756 3.4836
4.54 3.6054 3.6602 3.5943
4.56 3.6776 3.7433 3.7098
4.58 3.7406 3.8246 3.8281
4.60 3.7954 3.9041 3.9475
4.62 3.8454 3.9823 4.0669
4.64 3.8964 4.0599 4.1859
4.66 3.9549 4.1378 4.3043
4.68 4.0258 4.2169 4.4217
4.70 4.1105 4.2982 4.5374
4.72 4.2077 4.3824 4.6503
4.74 4.3142 4.4697 4.7596
4.76 4.4282 4.5600 4.8649
4.78 4.5497 4.6528 4.9664
4.80 4.6805 4.7478 5.0654
4.82 4.8216 4.8447 5.1636
4.84 4.9709 4.9438 5.2631
4.86 5.1217 5.0453 5.3660
4.88 5.2631 5.1499 5.4742
4.90 5.3828 5.2575 5.5890
4.92 5.4705 5.3677 5.7107
4.94 5.5216 5.4800 5.8393
4.96 5.5384 5.5941 5.9733
4.98 5.5300 5.7109 6.1108
5.00 5.5095 5.8326 6.2491
5.02 5.4903 5.9621 6.3855
5.04 5.4837 6.1019 6.5175
5.06 5.4971 6.2530 6.6433
5.08 5.5350 6.4139 6.7612
5.10 5.6012 6.5809 6.8706
5.12 5.7009 6.7490 6.9713
5.14 5.8412 6.9135 7.0641
5.16 6.0305 7.0704 7.1511
5.18 6.2747 7.2176 7.2350
5.20 6.5739 7.3539 7.3193
5.22 6.9190 7.4787 7.4072
5.24 7.2917 7.5909 7.5003
5.26 7.6670 7.6891 7.5983
5.28 8.0183 7.7714 7.6979
5.30 8.3237 7.8370 7.7933
5.32 8.5703 7.8860 7.8772
5.34 8.7566 7.9201 7.9429
5.36 8.8925 7.9419 7.9853
5.38 8.9955 7.9540 8.0027
5.40 9.0867 7.9588 7.9967
5.42 9.1868 7.9579 7.9712
5.44 9.3115 7.9525 7.9318
5.46 9.4690 7.9441 7.8841
5.48 9.6587 7.9344 7.8336
5.50 9.8704 7.9246 7.7853
5.52 10.0865 7.9153 7.7432
5.54 10.2844 7.9061 7.7099
5.56 10.4407 7.8959 7.6860
5.58 10.5358 7.8834 7.6696
5.60 10.5566 7.8683 7.6564
5.62 10.4980 7.8505 7.6408
5.64 10.3628 7.8308 7.6172
5.66 10.1602 7.8091 7.5821
5.68 9.9030 7.7842 7.5349
5.70 9.6061 7.7536 7.4779
5.72 9.2838 7.7136 7.4147
5.74 8.9486 7.6608 7.3490
5.76 8.6100 7.5929 7.2823
5.78 8.2748 7.5088 7.2140
5.80 7.9478 7.4091 7.1416
5.82 7.6331 7.2951 7.0625
5.84 7.3346 7.1688 6.9747
5.86 7.0562 7.0334 6.8777
5.88 6.8018 6.8926 6.7727
5.90 6.5747 6.7513 6.6617
5.92 6.3776 6.6148 6.5477
5.94 6.2120 6.4877 6.4339
5.96 6.0785 6.3734 6.3233
5.98 5.9772 6.2733 6.2191
```

Each is summed from zero, a row standing for 0.01 eV on either side, and the table gives the photon energy by which the area reaches each value. Areas are used since the mesh leaves spikes in the curve itself.

| Area under ε₂ from zero (eV) | Reached at rest by (eV) | At 300 K, pattern 1 (eV) | At 300 K, pattern 2 (eV) | Shift (meV) |
| --- | --- | --- | --- | --- |
| 0.01 | 2.167 | 1.753 | 1.723 | −429 ± 15 |
| 0.03 | 2.243 | 1.855 | 1.825 | −403 ± 15 |
| 0.1 | 2.356 | 2.021 | 2.000 | −345 ± 10 |
| 0.3 | 2.538 | 2.256 | 2.214 | −303 ± 21 |
| 1 | 2.977 | 2.708 | 2.638 | −304 ± 35 |
| 3 | 3.794 | 3.599 | 3.558 | −216 ± 21 |

The area in each window, in eV, shows how the motion changes the absorption there.

| Window (eV) | At rest | At 300 K |
| --- | --- | --- |
| 1.0 to 1.5 | 0.0000 | 0.0001 ± 0.0001 |
| 1.5 to 2.0 | 0.0002 | 0.0940 ± 0.0060 |
| 2.0 to 2.5 | 0.2538 | 0.5974 ± 0.0610 |
| 2.5 to 3.0 | 0.7896 | 0.9757 ± 0.0136 |
| 3.0 to 3.5 | 1.2670 | 1.1572 ± 0.0103 |
| 3.5 to 4.0 | 1.0737 | 1.0069 ± 0.0013 |
| 4.0 to 4.5 | 1.0737 | 1.2646 ± 0.0337 |
| 4.5 to 5.0 | 2.2490 | 2.3396 ± 0.0542 |
| 5.0 to 5.5 | 3.7173 | 3.6867 ± 0.0205 |
| 5.5 to 6.0 | 4.1498 | 3.5147 ± 0.0472 |

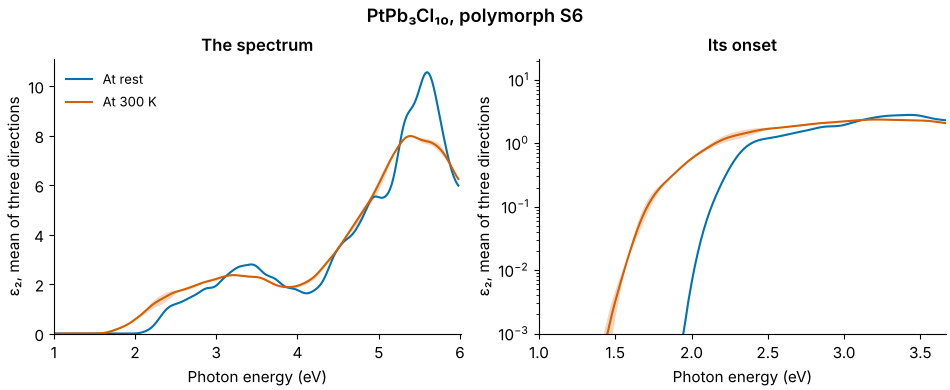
The imaginary part of the permittivity in a supercell of 84 atoms, at rest and displaced as at 300 K, on a linear and a logarithmic scale. The shading spans the two pairs of arrangements. Both curves have the same Gaussian smearing of 0.1 eV.

### Limits

The mesh's least gap at rest is 2.01 eV, against 2.02 eV at the wave vectors where the gap's shift is followed. A mesh this coarse can leave false peaks in either curve, and no finer one was tried.

The smallest areas can follow the smearing's tail and each arrangement's outermost levels, whose least gaps on the mesh are 1.62, 1.51, 1.69 and 1.57 eV. Those depend on the supercell's size, so these shifts aren't the gap's.

Electrons and holes don't interact, the gap is that of r²SCAN+rVV10, and spin–orbit coupling, thermal expansion and polar waves longer than the supercell are left out.

The bars are half the difference between two pairs of arrangements, and at least one in the last digit. They cover sampling alone, and two pairs can agree by chance.

The displacements are those of PET-MAD's harmonic phonons, and DFT's restoring work on them is 1.15 times the harmonic one.

### Wall time and hardware

VASP, r²SCAN+rVV10, self-consistent density and optical spectrum of a supercell of 84 atoms: a median of 45 min of wall time each (37 to 54 over 5 runs, to the nearest minute), on 60 virtual x86-64 CPUs of shared hosts, with one rank on each or on every other one
